# The orderings of TlAgAs3AuO9 on framework F3

The nominal charges in TlAgAs3AuO9 are Tl +1, Ag +1, As +5, Au +1 and O -2. This lists ways in which its elements can be arranged on one framework, each relaxed, atoms and cell together. These energies come from a learned interatomic potential, not from DFT, and are for static structures at zero pressure.

Framework F3 was taken from state S45. In its cell of 30 atoms, Ag, Au and Tl share sites, which gives 90 arrangements. With the shared sites taken as alike it has space group C2/m, and 4 symmetry operations map the cell on itself. Symmetry leaves 30 distinct ones, and all were relaxed. In 19 the atoms left the framework as they relaxed.

The mean cell, in Å and degrees: a 7.627, b 7.444, c 8.422, α 70.4, β 102.7, γ 67.7
Its other atoms, in fractional coordinates:
As 0.996 0.004 0.328
As 0.004 0.997 0.673
As 0.331 0.671 0.001
As 0.329 0.667 0.328
As 0.668 0.331 0.674
As 0.671 0.331 0.000
O 0.800 0.036 0.140
O 0.152 0.015 0.525
O 0.200 0.966 0.240
O 0.801 0.030 0.765
O 0.852 0.985 0.477
O 0.199 0.967 0.861
O 0.136 0.701 0.807
O 0.486 0.678 0.195
O 0.535 0.633 0.910
O 0.132 0.706 0.422
O 0.179 0.654 0.139
O 0.533 0.629 0.524
O 0.463 0.366 0.477
O 0.821 0.346 0.861
O 0.862 0.293 0.577
O 0.469 0.372 0.091
O 0.514 0.323 0.808
O 0.868 0.300 0.194
The shared sites:
1 0.319 0.177 0.504
2 0.670 0.830 0.497
3 0.702 0.808 0.866
4 0.866 0.594 0.271
5 0.130 0.412 0.723
6 0.309 0.178 0.122

Each line gives the elements on the shared sites in that order, the space group before relaxing if it isn't P1, the number of arrangements that symmetry makes the same as this one, the relaxed volume in Å³/atom, and the energy in meV per atom above the lowest state of TlAgAs3AuO9 that the search found. 

Au Ag Ag Tl Au Tl, ×4, 12.90, +41.1, left the framework
Tl Tl Ag Au Au Ag, C2/m, ×1, 15.14, +68.8, left the framework
Tl Ag Ag Tl Au Au, ×4, 12.86, +25.9, left the framework
Tl Au Au Ag Ag Tl, ×4, 12.79, +32.1
Au Au Ag Tl Ag Tl, Cm, ×2, 12.71, +21.7
Tl Ag Au Au Ag Tl, ×4, 12.71, +58.4
Au Ag Tl Tl Ag Au, ×4, 12.72, +30.1
Tl Au Ag Tl Ag Au, ×4, 12.72, +24.1, left the framework
Au Ag Tl Tl Au Ag, ×4, 12.69, +44.4
Tl Au Ag Tl Au Ag, ×4, 12.68, +46.9, left the framework
Ag Ag Tl Au Au Tl, C2/m, ×1, 13.35, +55.2, left the framework
Au Au Tl Tl Ag Ag, Cm, ×2, 12.66, +34.0
Tl Tl Ag Au Ag Au, Cm, ×2, 12.89, +40.6, left the framework
Tl Ag Ag Au Au Tl, ×4, 12.78, +11.9, left the framework
Au Au Tl Ag Ag Tl, C2/m, ×1, 12.78, +26.0
Tl Au Ag Au Ag Tl, ×4, 12.68, +38.8, left the framework
Tl Ag Tl Au Ag Au, ×4, 13.14, +52.6, left the framework
Au Ag Ag Tl Tl Au, ×4, 12.71, +7.6
Tl Tl Au Au Ag Ag, Cm, ×2, 12.88, +39.1, left the framework
Au Ag Tl Au Ag Tl, ×4, 12.94, +44.1, left the framework
Tl Ag Au Tl Ag Au, ×4, 12.84, +26.4, left the framework
Tl Tl Au Ag Ag Au, C2/m, ×1, 12.86, +43.5, left the framework
Ag Ag Au Tl Tl Au, C2/m, ×1, 12.71, +4.8
Tl Ag Au Tl Au Ag, ×4, 12.88, +25.9, left the framework
Ag Ag Tl Au Tl Au, Cm, ×2, 13.05, +36.1, left the framework
Tl Au Tl Au Ag Ag, ×4, 12.98, +53.5, left the framework
Ag Au Tl Ag Tl Au, ×4, 12.79, +19.5
Tl Au Au Tl Ag Ag, ×4, 12.71, +30.3, left the framework
Au Au Ag Tl Tl Ag, C2/m, ×1, 12.68, +11.7
Ag Ag Tl Tl Au Au, Cm, ×2, 12.68, +44.3, left the framework

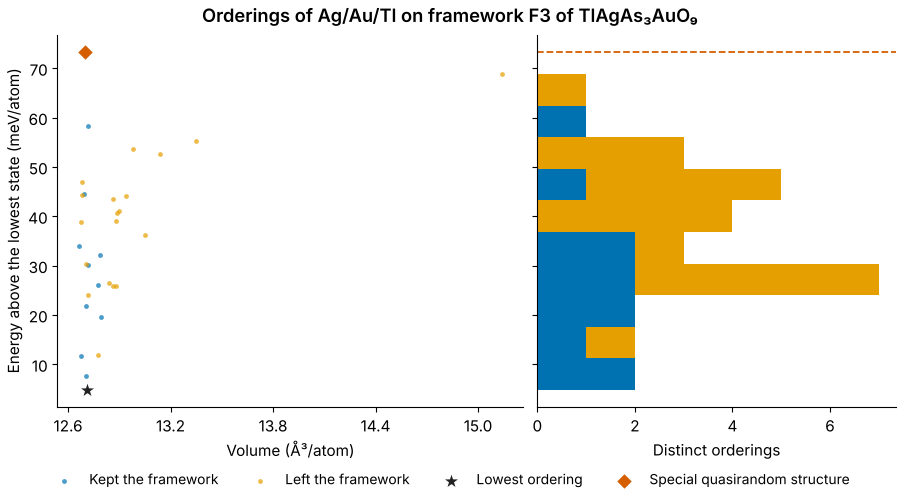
The 30 distinct orderings of Ag/Au/Tl in the 30-atom cell of framework F3 lie from +4.8 to +68.8 meV/atom once relaxed. The special quasirandom structure lies at +73.4. The mean over all arrangements is +34.4. In 19 the atoms left the framework.
